# The search for the structures of KTl2Zn12Ag6Au3F36

The nominal charges in KTl2Zn12Ag6Au3F36 are K +1, Tl +1, Zn +2, Ag +1, Au +1 and F -1. A search relaxed 32560 starts, in cells of up to 60 atoms, and found 3266 distinct states, numbered from the lowest. These energies come from a learned interatomic potential, not from DFT, and are for static structures at zero pressure. They are in meV per atom above the lowest state. A structure is given by its space group, its conventional cell in Å and degrees, and one atom of each site, with its Wyckoff position and fractional coordinates. Wave vectors and meshes refer to the primitive cell that was calculated, which isn't always the one printed. An atom's neighbours are those within 1.2 times the distance of its nearest, with each distance scaled by the two atoms' covalent radii, and any within the sum of those radii.

## The course of the search

Of the states, 72 lie within 5 meV/atom of the lowest, 275 within 10, 2640 within 25, 2953 within 50 and 3266 within 100. After the first search, 3 more lineages each began from starts of their own, and then all were merged. Before the merger the first search ended at +10.0 meV/atom, and the others at +0.3, +9.8 and +9.8. No start reached the lowest state directly: it came from changing or reordering another, so a lower state may well exist. Within 50 meV/atom of it, starts reached 2943 states, 2189 of them only once and 298 twice. By the Chao1 estimate about 8009 more in that range were missed.

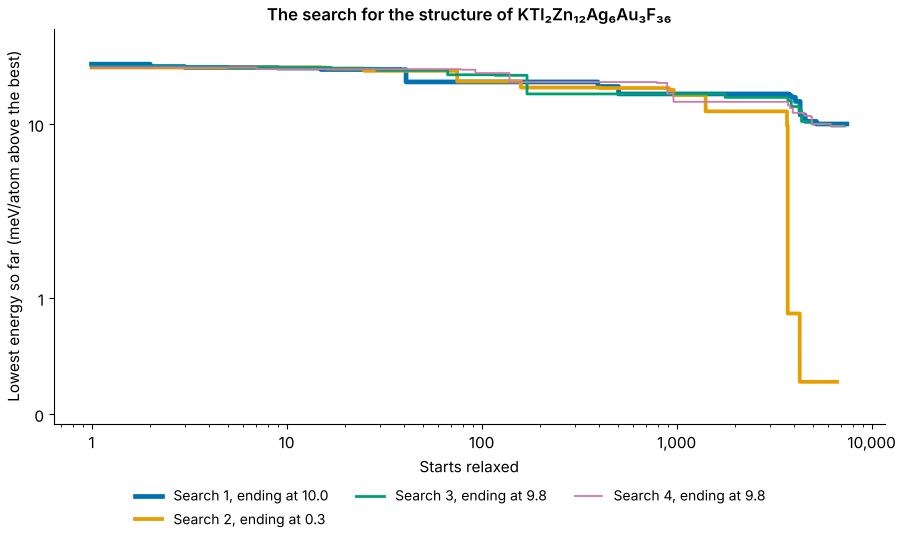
The lowest energy against the number of starts in 4 independent searches, which ended at 10.0, 0.3, 9.8 and 9.8 meV/atom above the lowest state. They were then merged, and 3,960 more starts, not shown, lowered it by 0.3 meV/atom. The energy axis is linear up to 1 meV/atom and logarithmic above.

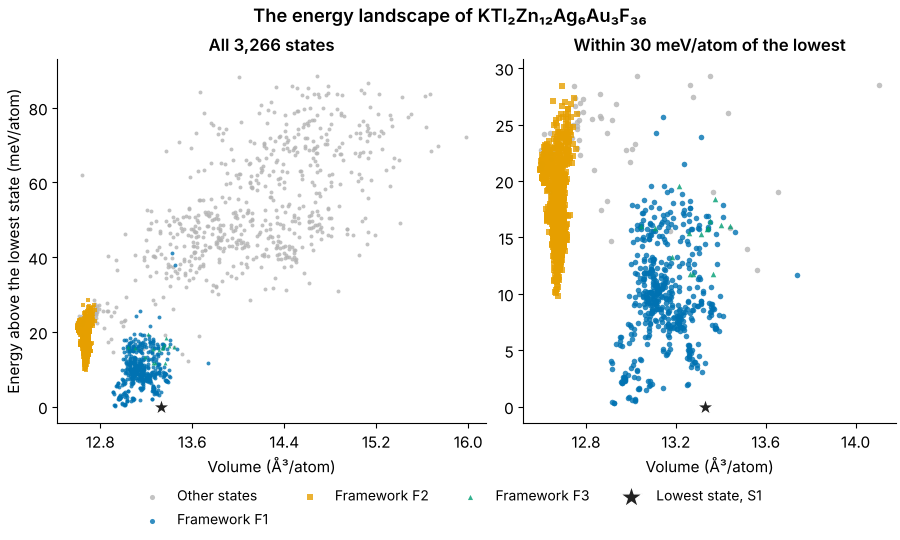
The energy and volume of the 3,266 states that the search relaxed fully, of which 2,682 lie within 30 meV/atom of the lowest. The lowest, S1, has space group P1 and 13.33 Å³/atom. Only the lower starts were followed to the end, so high states are under-counted. A framework's colour marks any state that loosely matches its geometry, in a cell of any size.

## The low-lying structures

S1, with 60 atoms in the cell that was calculated:
P1; a 7.452, b 9.181, c 12.835, α 82.4, β 89.3, γ 66.9
K 0.666 0.416 0.999
Tl 0.001 0.083 0.998
Tl 0.331 0.750 0.998
Zn 0.724 0.629 0.261
Zn 0.940 0.869 0.738
Zn 0.226 0.630 0.260
Zn 0.443 0.869 0.739
Zn 0.057 0.297 0.260
Zn 0.275 0.535 0.740
Zn 0.559 0.298 0.260
Zn 0.776 0.536 0.739
Zn 0.392 0.963 0.262
Zn 0.608 0.203 0.739
Zn 0.891 0.965 0.260
Zn 0.108 0.204 0.739
Ag 0.744 0.833 0.485
Ag 0.577 0.494 0.512
Ag 0.076 0.500 0.485
Ag 0.911 0.161 0.511
Ag 0.409 0.167 0.486
Ag 0.245 0.827 0.512
Au 0.501 0.084 0.001
Au 0.830 0.747 0.000
Au 0.165 0.415 0.000
F 0.391 0.438 0.365
F 0.275 0.011 0.840
F 0.968 0.845 0.896
F 0.751 0.605 0.415
F 0.428 0.730 0.268
F 0.239 0.768 0.737
F 0.601 0.236 0.585
F 0.691 0.645 0.102
F 0.400 0.492 0.158
F 0.264 0.057 0.634
F 0.978 0.635 0.745
F 0.023 0.531 0.251
F 0.724 0.104 0.365
F 0.606 0.673 0.842
F 0.315 0.506 0.899
F 0.086 0.272 0.414
F 0.761 0.396 0.270
F 0.572 0.436 0.734
F 0.934 0.904 0.584
F 0.015 0.324 0.101
F 0.731 0.161 0.158
F 0.599 0.724 0.635
F 0.310 0.302 0.745
F 0.355 0.199 0.250
F 0.059 0.771 0.366
F 0.936 0.343 0.842
F 0.638 0.185 0.898
F 0.418 0.939 0.415
F 0.094 0.064 0.267
F 0.906 0.102 0.737
F 0.266 0.571 0.585
F 0.362 0.985 0.104
F 0.062 0.824 0.160
F 0.932 0.390 0.635
F 0.643 0.970 0.744
F 0.690 0.864 0.251
K has 8 F at 2.69–2.79 Å; Tl has 8 F at 2.76–2.83 Å; Zn has 6 F at 1.96–2.07 Å; Ag has 4 F at 2.22–2.58 Å; Au has 2 F at 2.01 Å.
Volume 13.33 Å³/atom. Energy 0.0 meV/atom.
By those neighbours, no two K share an anion; the Tl polyhedra share faces with one another and form isolated groups; the Zn polyhedra share corners and edges with one another and form sheets; the Ag polyhedra share corners with one another and form sheets; no two Au share an anion. All the bonds between cations and anions together form a three-dimensional network.

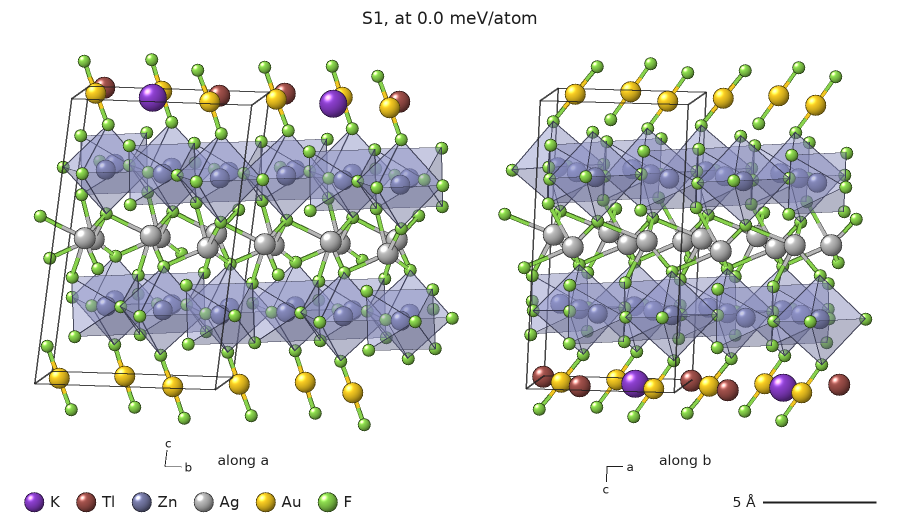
S1, at 0.0 meV/atom, seen along a (left) and along b (right), with its conventional cell outlined. Polyhedra are drawn round Zn, and the bonds of K and Tl are left out.

S2, with 60 atoms in the cell that was calculated:
P1; a 7.413, b 9.106, c 12.527, α 86.9, β 87.2, γ 66.7
K 0.229 0.270 0.459
Tl 0.554 0.949 0.956
Tl 0.896 0.596 0.955
Zn 0.248 0.523 0.715
Zn 0.208 0.016 0.203
Zn 0.748 0.524 0.707
Zn 0.708 0.016 0.208
Zn 0.582 0.192 0.712
Zn 0.539 0.682 0.204
Zn 0.084 0.191 0.709
Zn 0.039 0.683 0.208
Zn 0.918 0.860 0.712
Zn 0.875 0.349 0.205
Zn 0.416 0.857 0.708
Zn 0.375 0.350 0.211
Ag 0.563 0.434 0.961
Ag 0.568 0.930 0.457
Ag 0.903 0.110 0.949
Ag 0.890 0.611 0.459
Ag 0.226 0.771 0.959
Ag 0.236 0.279 0.976
Au 0.393 0.607 0.460
Au 0.729 0.270 0.459
Au 0.064 0.934 0.457
F 0.902 0.348 0.815
F 0.517 0.164 0.312
F 0.238 0.016 0.364
F 0.258 0.509 0.872
F 0.948 0.627 0.727
F 0.507 0.914 0.189
F 0.879 0.337 0.048
F 0.218 0.526 0.553
F 0.941 0.376 0.605
F 0.549 0.195 0.101
F 0.240 0.784 0.219
F 0.546 0.426 0.693
F 0.236 0.014 0.815
F 0.844 0.832 0.313
F 0.565 0.689 0.365
F 0.582 0.205 0.869
F 0.285 0.291 0.719
F 0.837 0.583 0.189
F 0.199 0.033 0.046
F 0.570 0.174 0.551
F 0.277 0.037 0.605
F 0.892 0.862 0.103
F 0.576 0.448 0.221
F 0.881 0.094 0.696
F 0.565 0.678 0.813
F 0.178 0.504 0.312
F 0.889 0.366 0.366
F 0.936 0.867 0.868
F 0.620 0.958 0.728
F 0.173 0.250 0.196
F 0.519 0.674 0.049
F 0.892 0.852 0.552
F 0.612 0.710 0.603
F 0.221 0.522 0.102
F 0.909 0.115 0.223
F 0.217 0.755 0.697
K has 8 F at 2.63–2.67 Å; Tl has 10 F at 2.60–3.12 Å; Zn has 6 F at 1.97–2.08 Å; Ag has 4 to 8 F at 2.31–2.83 Å (uncounted ones from 2.80); Au has 2 F at 2.02–2.03 Å.
Volume 12.93 Å³/atom. Energy +0.3 meV/atom.
By those neighbours, no two K share an anion; the Tl polyhedra share faces with one another and form isolated groups; the Zn polyhedra share corners and edges with one another and form sheets; the Ag polyhedra share corners, edges and faces with one another and form isolated groups and sheets; no two Au share an anion. All the bonds between cations and anions together form a three-dimensional network.

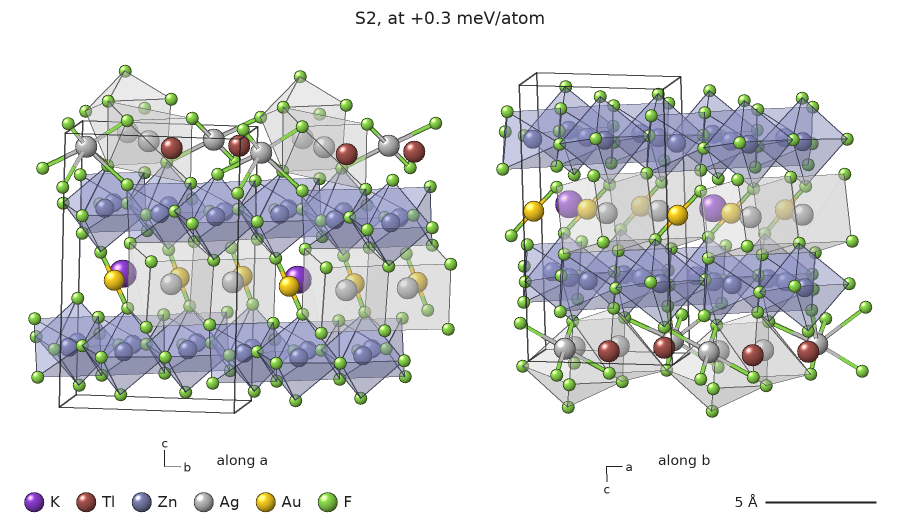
S2, at +0.3 meV/atom, seen along a (left) and along b (right), with its conventional cell outlined. Polyhedra are drawn round Zn and Ag where four to nine neighbours enclose it, and the bonds of K and Tl are left out.

S3, with 60 atoms in the cell that was calculated:
P1; a 7.412, b 9.110, c 12.936, α 102.2, β 92.9, γ 113.3
K 0.502 0.083 0.502
Tl 0.336 0.923 0.997
Tl 0.991 0.572 0.999
Zn 0.276 0.579 0.754
Zn 0.059 0.920 0.247
Zn 0.772 0.581 0.750
Zn 0.562 0.919 0.250
Zn 0.940 0.247 0.755
Zn 0.727 0.584 0.245
Zn 0.441 0.247 0.752
Zn 0.230 0.586 0.250
Zn 0.606 0.917 0.756
Zn 0.397 0.254 0.247
Zn 0.104 0.914 0.749
Zn 0.898 0.253 0.253
Ag 0.163 0.743 0.500
Ag 0.682 0.248 0.020
Ag 0.338 0.408 0.992
Ag 0.840 0.424 0.501
Ag 0.004 0.086 0.002
Ag 0.666 0.751 0.002
Au 0.337 0.419 0.500
Au 0.002 0.084 0.501
Au 0.666 0.747 0.501
F 0.600 0.366 0.647
F 0.708 0.043 0.144
F 0.990 0.877 0.092
F 0.196 0.533 0.594
F 0.569 0.679 0.739
F 0.765 0.822 0.262
F 0.480 0.306 0.407
F 0.346 0.624 0.910
F 0.628 0.460 0.857
F 0.738 0.137 0.354
F 0.022 0.681 0.231
F 0.982 0.487 0.770
F 0.263 0.027 0.647
F 0.378 0.706 0.144
F 0.666 0.519 0.087
F 0.874 0.211 0.594
F 0.234 0.340 0.738
F 0.436 0.492 0.264
F 0.130 0.958 0.407
F 0.991 0.287 0.911
F 0.293 0.126 0.857
F 0.400 0.802 0.353
F 0.692 0.347 0.233
F 0.644 0.151 0.761
F 0.934 0.693 0.645
F 0.038 0.372 0.144
F 0.346 0.212 0.090
F 0.523 0.859 0.594
F 0.897 0.007 0.735
F 0.105 0.161 0.266
F 0.807 0.633 0.406
F 0.669 0.984 0.914
F 0.956 0.795 0.855
F 0.071 0.474 0.355
F 0.354 0.016 0.235
F 0.311 0.817 0.769
K has 8 F at 2.63–2.66 Å; Tl has 10 F at 2.60–3.10 Å; Zn has 6 F at 1.97–2.08 Å; Ag has 4 to 8 F at 2.32–2.80 Å (uncounted ones from 2.78); Au has 2 F at 2.02–2.03 Å.
Volume 12.92 Å³/atom. Energy +0.4 meV/atom.
By those neighbours, no two K share an anion; the Tl polyhedra share faces with one another and form isolated groups; the Zn polyhedra share corners and edges with one another and form sheets; the Ag polyhedra share corners, edges and faces with one another and form isolated groups and sheets; no two Au share an anion. All the bonds between cations and anions together form a three-dimensional network.

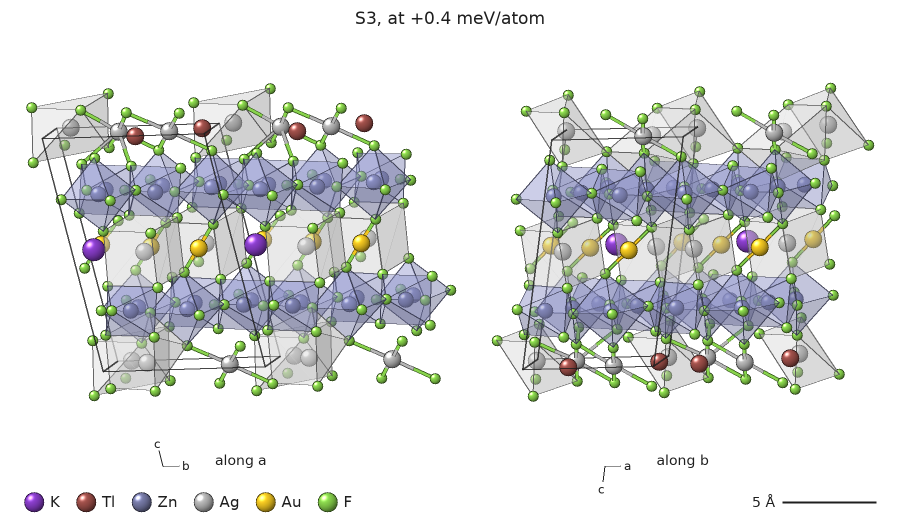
S3, at +0.4 meV/atom, seen along a (left) and along b (right), with its conventional cell outlined. Polyhedra are drawn round Zn and Ag where four to nine neighbours enclose it, and the bonds of K and Tl are left out.

S4, with 60 atoms in the cell that was calculated:
P1; a 7.411, b 9.109, c 12.523, α 87.0, β 87.0, γ 66.7
K 0.894 0.604 0.458
Tl 0.552 0.946 0.955
Tl 0.898 0.595 0.954
Zn 0.915 0.861 0.710
Zn 0.207 0.017 0.201
Zn 0.412 0.858 0.706
Zn 0.708 0.016 0.206
Zn 0.247 0.523 0.714
Zn 0.538 0.682 0.204
Zn 0.745 0.525 0.707
Zn 0.040 0.683 0.207
Zn 0.578 0.194 0.713
Zn 0.876 0.347 0.204
Zn 0.081 0.193 0.709
Zn 0.376 0.350 0.211
Ag 0.565 0.436 0.959
Ag 0.232 0.263 0.460
Ag 0.899 0.109 0.950
Ag 0.555 0.944 0.457
Ag 0.225 0.771 0.959
Ag 0.239 0.278 0.976
Au 0.060 0.940 0.457
Au 0.393 0.603 0.459
Au 0.729 0.267 0.458
F 0.562 0.680 0.813
F 0.513 0.164 0.313
F 0.233 0.023 0.363
F 0.933 0.866 0.866
F 0.615 0.960 0.726
F 0.506 0.914 0.188
F 0.879 0.338 0.047
F 0.885 0.860 0.550
F 0.607 0.711 0.604
F 0.552 0.195 0.101
F 0.238 0.785 0.219
F 0.214 0.756 0.693
F 0.896 0.350 0.815
F 0.843 0.835 0.310
F 0.553 0.697 0.365
F 0.257 0.515 0.872
F 0.947 0.628 0.723
F 0.838 0.581 0.193
F 0.197 0.029 0.044
F 0.232 0.509 0.552
F 0.942 0.373 0.605
F 0.892 0.860 0.100
F 0.578 0.447 0.223
F 0.545 0.426 0.694
F 0.231 0.013 0.813
F 0.181 0.500 0.311
F 0.904 0.348 0.365
F 0.578 0.205 0.870
F 0.281 0.291 0.725
F 0.175 0.249 0.190
F 0.521 0.673 0.049
F 0.556 0.184 0.551
F 0.275 0.042 0.602
F 0.222 0.523 0.101
F 0.909 0.114 0.221
F 0.877 0.096 0.696
K has 8 F at 2.63–2.65 Å; Tl has 10 F at 2.61–3.08 Å; Zn has 6 F at 1.96–2.09 Å; Ag has 5 to 8 F at 2.34–2.84 Å (uncounted ones from 2.81); Au has 2 F at 2.02–2.03 Å.
Volume 12.92 Å³/atom. Energy +0.4 meV/atom.
By those neighbours, no two K share an anion; the Tl polyhedra share faces with one another and form isolated groups; the Zn polyhedra share corners and edges with one another and form sheets; the Ag polyhedra share corners, edges and faces with one another and form isolated groups and sheets; no two Au share an anion. All the bonds between cations and anions together form a three-dimensional network.

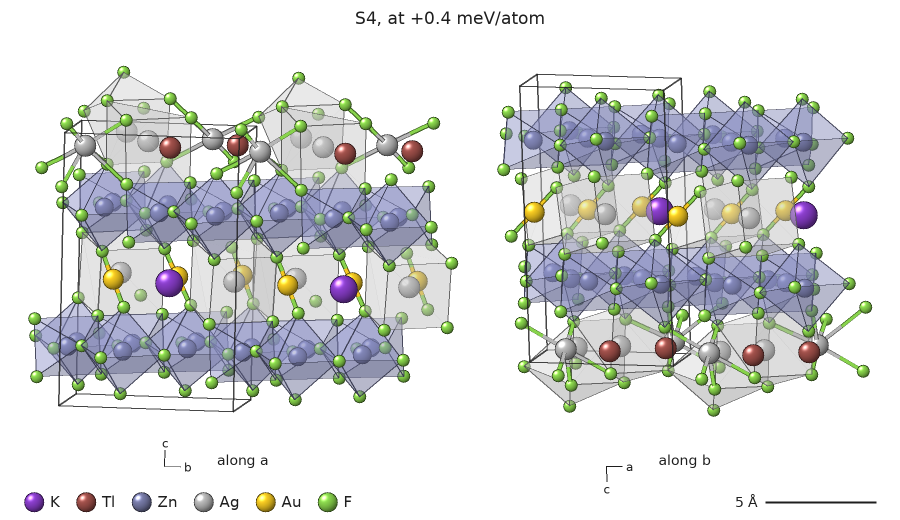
S4, at +0.4 meV/atom, seen along a (left) and along b (right), with its conventional cell outlined. Polyhedra are drawn round Zn and Ag where four to nine neighbours enclose it, and the bonds of K and Tl are left out.

S5, with 60 atoms in the cell that was calculated:
P1; a 7.412, b 9.106, c 12.629, α 85.4, β 87.1, γ 66.9
K 0.150 0.347 0.458
Tl 0.804 0.694 0.457
Tl 0.478 0.021 0.958
Zn 0.171 0.593 0.720
Zn 0.789 0.442 0.196
Zn 0.675 0.591 0.712
Zn 0.286 0.443 0.203
Zn 0.510 0.264 0.714
Zn 0.120 0.108 0.200
Zn 0.011 0.259 0.714
Zn 0.618 0.111 0.203
Zn 0.841 0.929 0.717
Zn 0.449 0.772 0.198
Zn 0.340 0.927 0.713
Zn 0.950 0.777 0.201
Ag 0.143 0.847 0.961
Ag 0.483 0.015 0.458
Ag 0.145 0.358 0.967
Ag 0.480 0.517 0.957
Ag 0.817 0.188 0.955
Ag 0.805 0.682 0.948
Au 0.309 0.687 0.459
Au 0.648 0.346 0.455
Au 0.982 0.020 0.459
F 0.835 0.414 0.819
F 0.100 0.590 0.304
F 0.811 0.433 0.357
F 0.163 0.583 0.876
F 0.872 0.696 0.723
F 0.088 0.340 0.190
F 0.444 0.758 0.044
F 0.159 0.590 0.559
F 0.864 0.442 0.611
F 0.126 0.622 0.096
F 0.822 0.209 0.212
F 0.470 0.499 0.699
F 0.159 0.075 0.818
F 0.429 0.251 0.307
F 0.155 0.099 0.361
F 0.520 0.277 0.869
F 0.213 0.358 0.727
F 0.418 0.006 0.184
F 0.794 0.454 0.040
F 0.488 0.256 0.554
F 0.203 0.112 0.608
F 0.462 0.293 0.097
F 0.151 0.876 0.210
F 0.807 0.162 0.704
F 0.499 0.743 0.819
F 0.761 0.928 0.305
F 0.457 0.784 0.358
F 0.852 0.912 0.874
F 0.542 0.030 0.731
F 0.747 0.677 0.191
F 0.107 0.124 0.042
F 0.808 0.945 0.557
F 0.524 0.784 0.610
F 0.798 0.961 0.097
F 0.491 0.536 0.216
F 0.138 0.826 0.704
K has 8 F at 2.64–2.74 Å; Tl has 8 or 10 F at 2.62–3.15 Å; Zn has 6 F at 1.97–2.09 Å; Ag has 4 to 8 F at 2.31–2.78 Å (uncounted ones from 2.82); Au has 2 F at 2.01–2.02 Å.
Volume 13.02 Å³/atom. Energy +0.5 meV/atom.
By those neighbours, no two K share an anion; no two Tl share an anion; the Zn polyhedra share corners and edges with one another and form sheets; the Ag polyhedra share corners, edges and faces with one another and form isolated groups and sheets; no two Au share an anion. All the bonds between cations and anions together form a three-dimensional network.

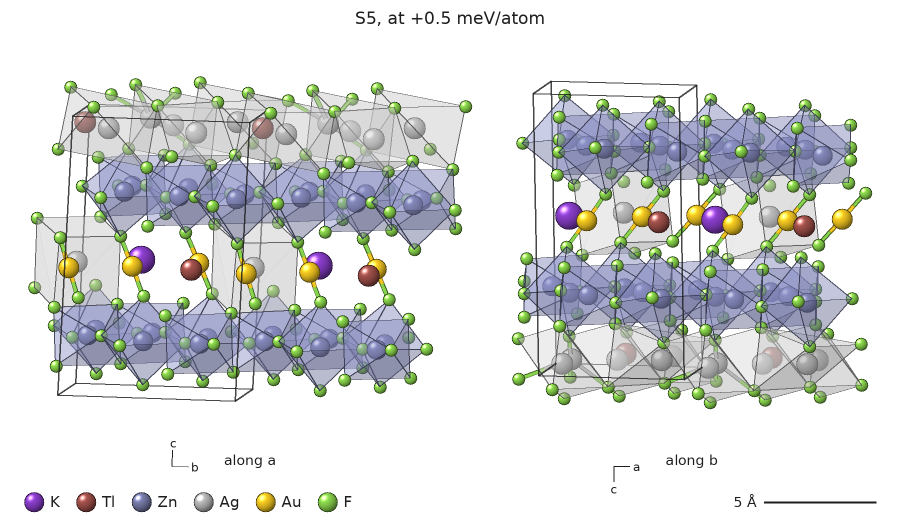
S5, at +0.5 meV/atom, seen along a (left) and along b (right), with its conventional cell outlined. Polyhedra are drawn round Zn and Ag where four to nine neighbours enclose it, and the bonds of K and Tl are left out.

S6, with 60 atoms in the cell that was calculated:
P1; a 7.409, b 9.106, c 12.881, α 94.7, β 98.7, γ 113.1
K 0.459 0.874 0.042
Tl 0.114 0.528 0.042
Tl 0.623 0.036 0.541
Zn 0.852 0.534 0.305
Zn 0.393 0.541 0.781
Zn 0.347 0.532 0.298
Zn 0.898 0.544 0.786
Zn 0.515 0.204 0.299
Zn 0.062 0.206 0.782
Zn 0.012 0.198 0.298
Zn 0.564 0.209 0.786
Zn 0.182 0.868 0.302
Zn 0.732 0.871 0.785
Zn 0.682 0.865 0.296
Zn 0.234 0.877 0.786
Ag 0.619 0.536 0.542
Ag 0.288 0.699 0.538
Ag 0.286 0.206 0.539
Ag 0.953 0.375 0.547
Ag 0.793 0.208 0.042
Ag 0.958 0.867 0.545
Au 0.957 0.877 0.044
Au 0.621 0.534 0.042
Au 0.291 0.201 0.041
F 0.789 0.020 0.193
F 0.347 0.025 0.682
F 0.686 0.805 0.630
F 0.496 0.155 0.139
F 0.151 0.637 0.308
F 0.093 0.436 0.777
F 0.764 0.935 0.945
F 0.912 0.579 0.461
F 0.225 0.388 0.404
F 0.121 0.728 0.889
F 0.365 0.312 0.796
F 0.548 0.434 0.286
F 0.461 0.686 0.196
F 0.023 0.687 0.681
F 0.331 0.498 0.624
F 0.153 0.823 0.142
F 0.818 0.304 0.317
F 0.758 0.099 0.767
F 0.437 0.597 0.942
F 0.557 0.267 0.455
F 0.899 0.047 0.402
F 0.782 0.386 0.889
F 0.033 0.977 0.795
F 0.214 0.097 0.287
F 0.122 0.345 0.195
F 0.686 0.357 0.680
F 0.022 0.170 0.625
F 0.804 0.470 0.143
F 0.486 0.975 0.313
F 0.431 0.773 0.773
F 0.083 0.243 0.942
F 0.223 0.905 0.458
F 0.560 0.720 0.404
F 0.461 0.060 0.892
F 0.698 0.642 0.800
F 0.879 0.761 0.287
K has 8 F at 2.63–2.73 Å; Tl has 8 or 10 F at 2.63–3.13 Å; Zn has 6 F at 1.97–2.09 Å; Ag has 4 to 8 F at 2.31–2.91 Å (uncounted ones from 2.80); Au has 2 F at 2.01–2.02 Å.
Volume 13.01 Å³/atom. Energy +0.5 meV/atom.
By those neighbours, no two K share an anion; no two Tl share an anion; the Zn polyhedra share corners and edges with one another and form sheets; the Ag polyhedra share corners, edges and faces with one another and form isolated groups and sheets; no two Au share an anion. All the bonds between cations and anions together form a three-dimensional network.

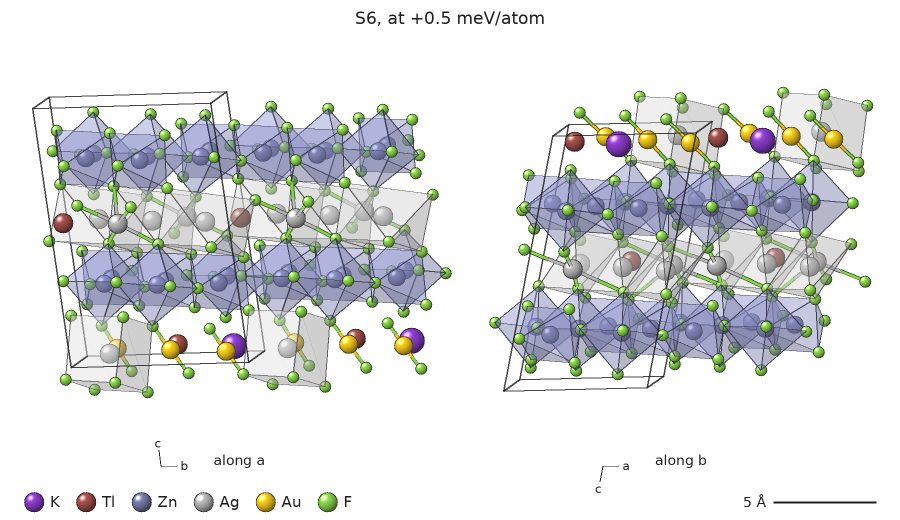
S6, at +0.5 meV/atom, seen along a (left) and along b (right), with its conventional cell outlined. Polyhedra are drawn round Zn and Ag where four to nine neighbours enclose it, and the bonds of K and Tl are left out.

S7, with 60 atoms in the cell that was calculated:
P1; a 7.412, b 9.108, c 12.886, α 94.7, β 98.7, γ 113.2
K 0.121 0.618 0.043
Tl 0.467 0.965 0.042
Tl 0.624 0.120 0.543
Zn 0.853 0.616 0.303
Zn 0.734 0.956 0.784
Zn 0.346 0.614 0.297
Zn 0.234 0.961 0.786
Zn 0.516 0.289 0.303
Zn 0.393 0.626 0.782
Zn 0.014 0.284 0.300
Zn 0.898 0.629 0.789
Zn 0.181 0.952 0.303
Zn 0.064 0.292 0.786
Zn 0.681 0.947 0.298
Zn 0.567 0.297 0.788
Ag 0.621 0.621 0.542
Ag 0.287 0.778 0.531
Ag 0.285 0.291 0.543
Ag 0.953 0.464 0.554
Ag 0.962 0.952 0.546
Ag 0.787 0.287 0.045
Au 0.288 0.291 0.044
Au 0.960 0.959 0.044
Au 0.624 0.616 0.043
F 0.117 0.432 0.193
F 0.350 0.110 0.682
F 0.689 0.890 0.630
F 0.817 0.558 0.141
F 0.153 0.722 0.312
F 0.434 0.859 0.777
F 0.083 0.337 0.946
F 0.911 0.661 0.461
F 0.227 0.471 0.404
F 0.458 0.148 0.890
F 0.698 0.726 0.802
F 0.550 0.519 0.287
F 0.796 0.104 0.197
F 0.023 0.772 0.682
F 0.333 0.585 0.625
F 0.495 0.248 0.143
F 0.817 0.387 0.317
F 0.093 0.522 0.777
F 0.779 0.023 0.943
F 0.555 0.351 0.458
F 0.898 0.131 0.404
F 0.119 0.810 0.890
F 0.366 0.398 0.797
F 0.214 0.181 0.288
F 0.458 0.766 0.196
F 0.687 0.443 0.683
F 0.022 0.257 0.628
F 0.143 0.895 0.144
F 0.485 0.058 0.312
F 0.760 0.185 0.769
F 0.428 0.670 0.944
F 0.224 0.990 0.459
F 0.558 0.803 0.405
F 0.791 0.472 0.893
F 0.036 0.064 0.796
F 0.878 0.843 0.288
K has 8 F at 2.64–2.74 Å; Tl has 8 or 10 F at 2.62–3.15 Å; Zn has 6 F at 1.96–2.09 Å; Ag has 5 to 8 F at 2.30–2.90 Å (uncounted ones from 2.79); Au has 2 F at 2.01–2.02 Å.
Volume 13.02 Å³/atom. Energy +0.6 meV/atom.
By those neighbours, no two K share an anion; no two Tl share an anion; the Zn polyhedra share corners and edges with one another and form sheets; the Ag polyhedra share corners, edges and faces with one another and form isolated groups and sheets; no two Au share an anion. All the bonds between cations and anions together form a three-dimensional network.

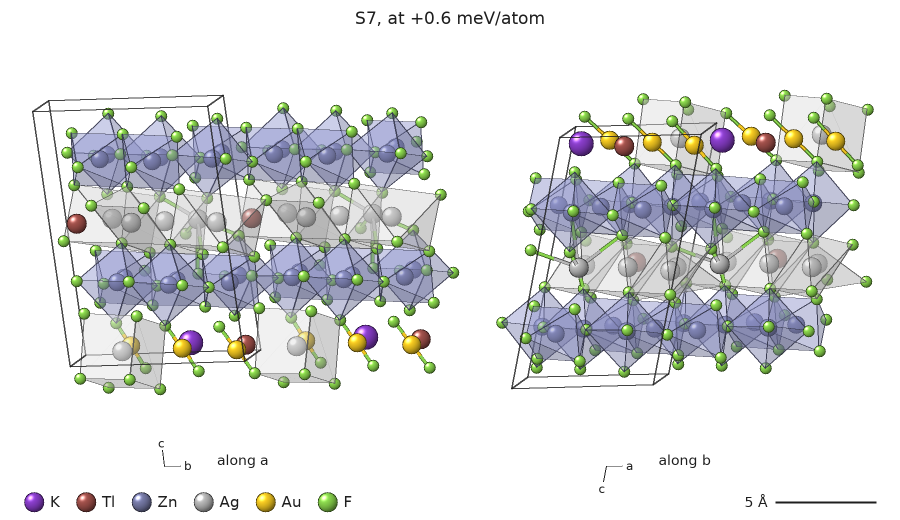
S7, at +0.6 meV/atom, seen along a (left) and along b (right), with its conventional cell outlined. Polyhedra are drawn round Zn and Ag where four to nine neighbours enclose it, and the bonds of K and Tl are left out.

S8, with 60 atoms in the cell that was calculated:
P1; a 7.412, b 9.108, c 12.881, α 94.7, β 98.6, γ 113.2
K 0.790 0.291 0.044
Tl 0.446 0.943 0.041
Tl 0.621 0.120 0.543
Zn 0.853 0.616 0.302
Zn 0.731 0.954 0.784
Zn 0.345 0.612 0.297
Zn 0.232 0.961 0.786
Zn 0.513 0.287 0.301
Zn 0.390 0.624 0.780
Zn 0.012 0.282 0.298
Zn 0.895 0.627 0.787
Zn 0.179 0.951 0.303
Zn 0.063 0.292 0.785
Zn 0.679 0.947 0.298
Zn 0.565 0.296 0.788
Ag 0.622 0.621 0.541
Ag 0.285 0.778 0.530
Ag 0.285 0.291 0.542
Ag 0.953 0.460 0.552
Ag 0.124 0.623 0.042
Ag 0.958 0.952 0.545
Au 0.287 0.293 0.043
Au 0.954 0.951 0.043
Au 0.623 0.618 0.041
F 0.121 0.436 0.193
F 0.349 0.109 0.681
F 0.686 0.890 0.630
F 0.829 0.573 0.139
F 0.154 0.722 0.316
F 0.430 0.857 0.777
F 0.094 0.351 0.945
F 0.908 0.657 0.460
F 0.224 0.468 0.402
F 0.453 0.145 0.889
F 0.693 0.724 0.801
F 0.549 0.517 0.284
F 0.793 0.100 0.196
F 0.019 0.773 0.682
F 0.334 0.584 0.623
F 0.481 0.238 0.141
F 0.814 0.385 0.310
F 0.089 0.520 0.770
F 0.772 0.016 0.943
F 0.556 0.350 0.455
F 0.895 0.132 0.404
F 0.114 0.806 0.889
F 0.364 0.397 0.795
F 0.210 0.179 0.286
F 0.454 0.764 0.195
F 0.683 0.440 0.681
F 0.020 0.252 0.627
F 0.137 0.887 0.144
F 0.482 0.056 0.312
F 0.759 0.185 0.771
F 0.414 0.659 0.942
F 0.222 0.991 0.459
F 0.557 0.801 0.404
F 0.793 0.475 0.892
F 0.034 0.064 0.798
F 0.876 0.843 0.290
K has 8 F at 2.64–2.73 Å; Tl has 8 or 10 F at 2.62–3.13 Å; Zn has 6 F at 1.96–2.08 Å; Ag has 5 to 8 F at 2.31–2.76 Å (uncounted ones from 2.80); Au has 2 F at 2.01–2.03 Å.
Volume 13.02 Å³/atom. Energy +0.7 meV/atom.
By those neighbours, no two K share an anion; no two Tl share an anion; the Zn polyhedra share corners and edges with one another and form sheets; the Ag polyhedra share corners, edges and faces with one another and form isolated groups and sheets; no two Au share an anion. All the bonds between cations and anions together form a three-dimensional network.

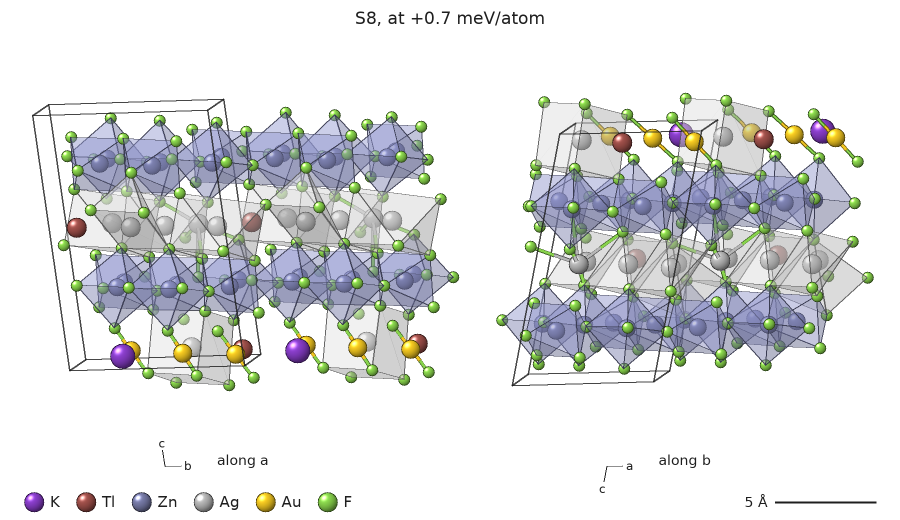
S8, at +0.7 meV/atom, seen along a (left) and along b (right), with its conventional cell outlined. Polyhedra are drawn round Zn and Ag where four to nine neighbours enclose it, and the bonds of K and Tl are left out.

S9, with 60 atoms in the cell that was calculated:
P1; a 7.396, b 9.112, c 12.619, α 87.8, β 85.2, γ 66.9
K 0.899 0.599 0.458
Tl 0.553 0.946 0.458
Tl 0.898 0.602 0.958
Zn 0.900 0.871 0.716
Zn 0.228 0.004 0.194
Zn 0.397 0.871 0.713
Zn 0.730 0.001 0.201
Zn 0.237 0.535 0.716
Zn 0.556 0.669 0.199
Zn 0.731 0.537 0.713
Zn 0.064 0.667 0.204
Zn 0.562 0.203 0.721
Zn 0.894 0.335 0.200
Zn 0.061 0.205 0.715
Zn 0.394 0.335 0.202
Ag 0.564 0.430 0.961
Ag 0.232 0.266 0.460
Ag 0.563 0.933 0.955
Ag 0.895 0.102 0.959
Ag 0.229 0.774 0.955
Ag 0.229 0.269 0.960
Au 0.062 0.940 0.456
Au 0.396 0.597 0.457
Au 0.730 0.271 0.460
F 0.867 0.365 0.819
F 0.194 0.488 0.308
F 0.911 0.342 0.361
F 0.256 0.535 0.871
F 0.599 0.970 0.724
F 0.528 0.901 0.189
F 0.903 0.323 0.042
F 0.904 0.851 0.557
F 0.597 0.710 0.611
F 0.585 0.172 0.096
F 0.257 0.774 0.217
F 0.200 0.768 0.703
F 0.206 0.032 0.819
F 0.529 0.163 0.305
F 0.220 0.030 0.355
F 0.549 0.198 0.878
F 0.937 0.636 0.729
F 0.858 0.568 0.188
F 0.243 0.004 0.037
F 0.227 0.515 0.556
F 0.937 0.380 0.609
F 0.923 0.840 0.096
F 0.596 0.435 0.213
F 0.536 0.432 0.701
F 0.545 0.703 0.819
F 0.864 0.824 0.304
F 0.567 0.676 0.358
F 0.886 0.883 0.873
F 0.262 0.305 0.734
F 0.193 0.237 0.183
F 0.539 0.672 0.044
F 0.546 0.204 0.559
F 0.256 0.051 0.611
F 0.251 0.507 0.098
F 0.928 0.103 0.211
F 0.861 0.104 0.703
K has 8 F at 2.64–2.72 Å; Tl has 8 or 10 F at 2.62–3.09 Å; Zn has 6 F at 1.96–2.08 Å; Ag has 5 to 8 F at 2.33–2.82 Å (uncounted ones from 2.84); Au has 2 F at 2.02 Å.
Volume 12.99 Å³/atom. Energy +0.7 meV/atom.
By those neighbours, no two K share an anion; no two Tl share an anion; the Zn polyhedra share corners and edges with one another and form sheets; the Ag polyhedra share corners, edges and faces with one another and form isolated groups and sheets; no two Au share an anion. All the bonds between cations and anions together form a three-dimensional network.

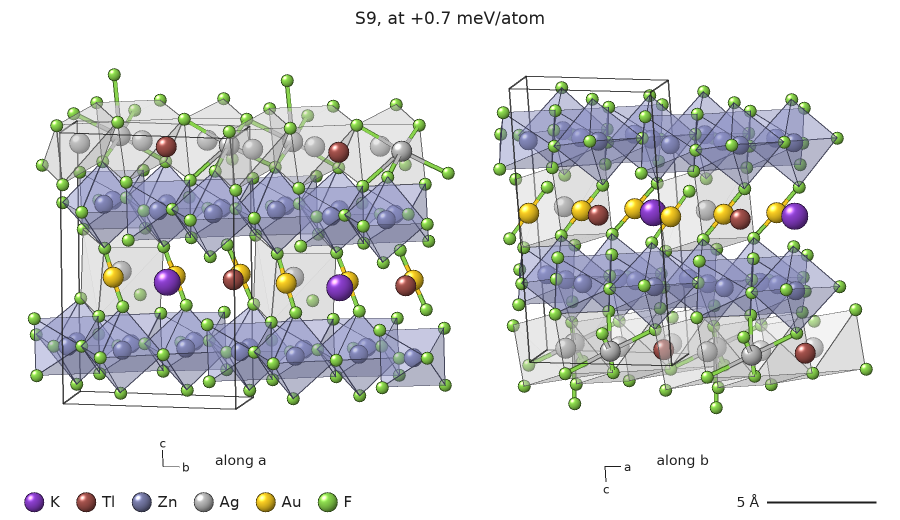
S9, at +0.7 meV/atom, seen along a (left) and along b (right), with its conventional cell outlined. Polyhedra are drawn round Zn and Ag where four to nine neighbours enclose it, and the bonds of K and Tl are left out.

S10, with 60 atoms in the cell that was calculated:
P1; a 7.399, b 9.114, c 12.617, α 87.8, β 85.2, γ 66.9
K 0.232 0.266 0.458
Tl 0.886 0.613 0.458
Tl 0.894 0.604 0.957
Zn 0.236 0.536 0.717
Zn 0.231 0.004 0.196
Zn 0.728 0.537 0.713
Zn 0.729 0.003 0.200
Zn 0.561 0.201 0.719
Zn 0.554 0.671 0.197
Zn 0.063 0.204 0.714
Zn 0.062 0.669 0.202
Zn 0.897 0.872 0.717
Zn 0.893 0.335 0.199
Zn 0.394 0.873 0.713
Zn 0.396 0.334 0.203
Ag 0.563 0.431 0.959
Ag 0.568 0.935 0.455
Ag 0.559 0.937 0.953
Ag 0.896 0.105 0.957
Ag 0.226 0.777 0.956
Ag 0.230 0.273 0.961
Au 0.394 0.606 0.457
Au 0.728 0.263 0.458
Au 0.067 0.939 0.457
F 0.869 0.367 0.820
F 0.529 0.155 0.307
F 0.248 0.010 0.359
F 0.252 0.536 0.871
F 0.934 0.638 0.726
F 0.530 0.901 0.181
F 0.906 0.324 0.043
F 0.235 0.518 0.558
F 0.930 0.378 0.611
F 0.587 0.176 0.097
F 0.255 0.776 0.214
F 0.536 0.430 0.699
F 0.205 0.033 0.819
F 0.858 0.831 0.304
F 0.552 0.696 0.356
F 0.548 0.201 0.877
F 0.263 0.305 0.729
F 0.856 0.570 0.189
F 0.242 0.008 0.038
F 0.559 0.180 0.556
F 0.266 0.048 0.608
F 0.924 0.840 0.096
F 0.594 0.437 0.214
F 0.861 0.105 0.704
F 0.541 0.700 0.818
F 0.199 0.493 0.304
F 0.899 0.343 0.359
F 0.887 0.884 0.874
F 0.598 0.969 0.731
F 0.193 0.237 0.190
F 0.536 0.669 0.043
F 0.883 0.872 0.557
F 0.591 0.717 0.610
F 0.249 0.504 0.096
F 0.931 0.102 0.213
F 0.196 0.771 0.702
K has 8 F at 2.64–2.73 Å; Tl has 8 or 10 F at 2.62–3.09 Å; Zn has 6 F at 1.96–2.08 Å; Ag has 5 to 8 F at 2.33–2.82 Å (uncounted ones from 2.85); Au has 2 F at 2.01–2.03 Å.
Volume 12.99 Å³/atom. Energy +0.9 meV/atom.
By those neighbours, no two K share an anion; no two Tl share an anion; the Zn polyhedra share corners and edges with one another and form sheets; the Ag polyhedra share corners, edges and faces with one another and form isolated groups and sheets; no two Au share an anion. All the bonds between cations and anions together form a three-dimensional network.

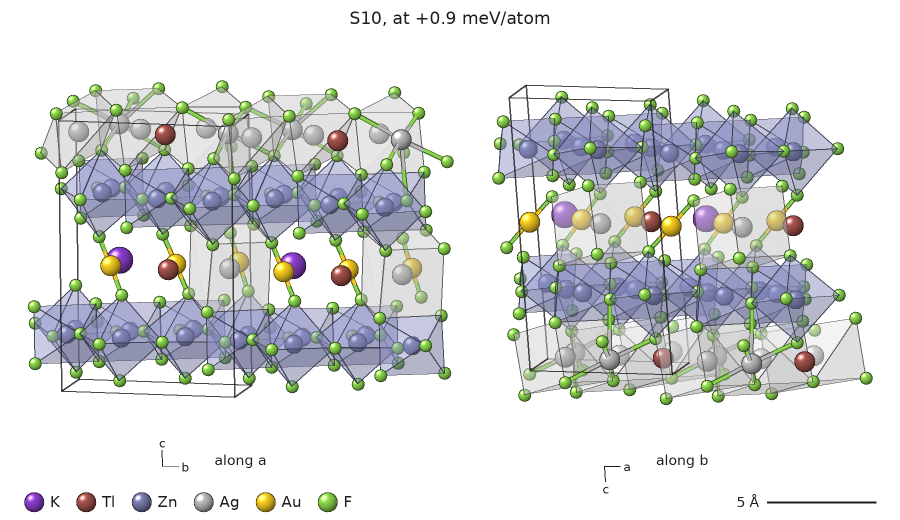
S10, at +0.9 meV/atom, seen along a (left) and along b (right), with its conventional cell outlined. Polyhedra are drawn round Zn and Ag where four to nine neighbours enclose it, and the bonds of K and Tl are left out.

S11, with 60 atoms in the cell that was calculated:
P1; a 7.387, b 9.095, c 12.734, α 86.2, β 84.5, γ 67.1
K 0.500 0.000 0.501
Tl 0.161 0.842 0.998
Tl 0.507 0.492 0.999
Zn 0.504 0.756 0.264
Zn 0.832 0.909 0.735
Zn 0.000 0.758 0.256
Zn 0.330 0.909 0.740
Zn 0.838 0.423 0.264
Zn 0.163 0.576 0.736
Zn 0.337 0.424 0.259
Zn 0.666 0.576 0.742
Zn 0.167 0.092 0.265
Zn 0.499 0.244 0.737
Zn 0.669 0.092 0.260
Zn 0.000 0.242 0.744
Ag 0.164 0.341 0.498
Ag 0.828 0.163 0.007
Ag 0.153 0.826 0.484
Ag 0.502 0.502 0.502
Ag 0.838 0.660 0.503
Ag 0.848 0.174 0.515
Au 0.667 0.839 0.000
Au 0.000 0.494 0.000
Au 0.334 0.166 0.001
F 0.472 0.249 0.363
F 0.802 0.392 0.845
F 0.515 0.234 0.897
F 0.834 0.428 0.419
F 0.202 0.859 0.272
F 0.131 0.808 0.729
F 0.507 0.255 0.581
F 0.506 0.755 0.105
F 0.198 0.602 0.158
F 0.187 0.088 0.638
F 0.864 0.677 0.753
F 0.803 0.656 0.247
F 0.813 0.910 0.361
F 0.131 0.064 0.846
F 0.825 0.927 0.895
F 0.157 0.094 0.420
F 0.539 0.522 0.271
F 0.464 0.477 0.731
F 0.846 0.903 0.580
F 0.842 0.405 0.104
F 0.539 0.266 0.155
F 0.527 0.750 0.636
F 0.201 0.342 0.753
F 0.136 0.324 0.249
F 0.144 0.584 0.364
F 0.470 0.734 0.842
F 0.160 0.581 0.896
F 0.491 0.747 0.419
F 0.868 0.192 0.278
F 0.799 0.142 0.722
F 0.168 0.574 0.582
F 0.155 0.096 0.104
F 0.863 0.944 0.154
F 0.859 0.419 0.638
F 0.532 0.011 0.744
F 0.467 0.990 0.254
K has 8 F at 2.61–2.73 Å; Tl has 8 F at 2.67–2.83 Å; Zn has 6 F at 1.96–2.07 Å; Ag has 4 to 8 F at 2.34–2.80 Å (uncounted ones from 2.83); Au has 2 F at 2.01–2.03 Å.
Volume 13.07 Å³/atom. Energy +1.5 meV/atom.
By those neighbours, no two K share an anion; the Tl polyhedra share faces with one another and form isolated groups; the Zn polyhedra share corners and edges with one another and form sheets; the Ag polyhedra share corners, edges and faces with one another and form isolated groups and sheets; no two Au share an anion. All the bonds between cations and anions together form a three-dimensional network.

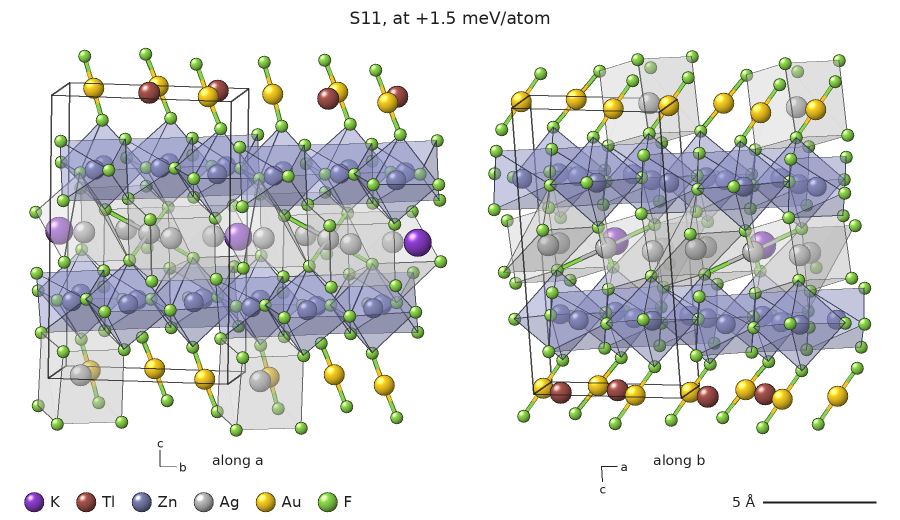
S11, at +1.5 meV/atom, seen along a (left) and along b (right), with its conventional cell outlined. Polyhedra are drawn round Zn and Ag where four to nine neighbours enclose it, and the bonds of K and Tl are left out.

S12, with 60 atoms in the cell that was calculated:
P1; a 7.404, b 9.110, c 12.980, α 102.5, β 90.8, γ 113.0
K 0.338 0.422 0.001
Tl 0.167 0.751 0.501
Tl 0.993 0.077 0.000
Zn 0.249 0.589 0.743
Zn 0.090 0.916 0.261
Zn 0.749 0.591 0.747
Zn 0.587 0.911 0.254
Zn 0.911 0.258 0.739
Zn 0.755 0.580 0.260
Zn 0.417 0.261 0.747
Zn 0.259 0.578 0.255
Zn 0.581 0.923 0.739
Zn 0.428 0.248 0.263
Zn 0.080 0.927 0.745
Zn 0.923 0.245 0.255
Ag 0.517 0.582 0.515
Ag 0.836 0.413 0.497
Ag 0.171 0.253 0.503
Ag 0.502 0.089 0.504
Ag 0.673 0.755 0.001
Ag 0.821 0.922 0.485
Au 0.500 0.081 0.000
Au 0.171 0.750 0.002
Au 0.835 0.425 0.000
F 0.572 0.381 0.641
F 0.749 0.027 0.153
F 0.019 0.851 0.100
F 0.205 0.520 0.585
F 0.542 0.686 0.727
F 0.796 0.818 0.274
F 0.479 0.295 0.418
F 0.322 0.645 0.904
F 0.583 0.479 0.851
F 0.766 0.123 0.361
F 0.055 0.679 0.253
F 0.955 0.497 0.756
F 0.238 0.054 0.641
F 0.424 0.697 0.149
F 0.701 0.543 0.099
F 0.859 0.208 0.583
F 0.209 0.353 0.735
F 0.460 0.481 0.268
F 0.134 0.986 0.417
F 0.972 0.310 0.901
F 0.256 0.138 0.848
F 0.441 0.789 0.358
F 0.722 0.344 0.245
F 0.618 0.161 0.756
F 0.895 0.716 0.642
F 0.086 0.370 0.153
F 0.377 0.206 0.101
F 0.552 0.879 0.582
F 0.878 0.025 0.736
F 0.129 0.150 0.264
F 0.786 0.626 0.417
F 0.622 0.955 0.898
F 0.917 0.803 0.849
F 0.101 0.450 0.361
F 0.383 0.007 0.245
F 0.282 0.824 0.747
K has 8 F at 2.65–2.73 Å; Tl has 8 or 10 F at 2.67–3.16 Å; Zn has 6 F at 1.97–2.07 Å; Ag has 4 to 8 F at 2.32–2.85 Å (uncounted ones from 2.82); Au has 2 F at 2.01–2.03 Å.
Volume 13.03 Å³/atom. Energy +1.5 meV/atom.
By those neighbours, no two K share an anion; no two Tl share an anion; the Zn polyhedra share corners and edges with one another and form sheets; the Ag polyhedra share corners, edges and faces with one another and form isolated groups and sheets; no two Au share an anion. All the bonds between cations and anions together form a three-dimensional network.

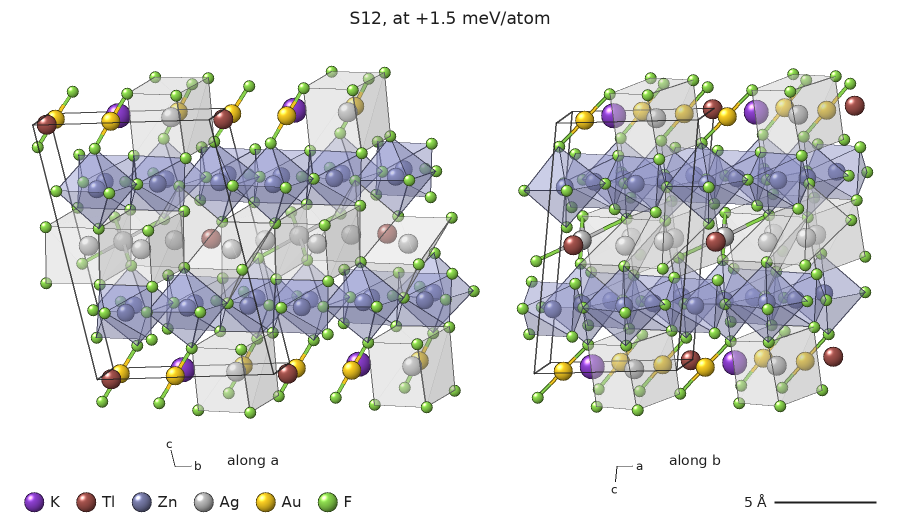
S12, at +1.5 meV/atom, seen along a (left) and along b (right), with its conventional cell outlined. Polyhedra are drawn round Zn and Ag where four to nine neighbours enclose it, and the bonds of K and Tl are left out.

S13, with 60 atoms in the cell that was calculated:
P1; a 7.405, b 9.112, c 12.981, α 102.5, β 90.7, γ 113.1
K 0.335 0.419 0.001
Tl 0.835 0.416 0.500
Tl 0.990 0.072 0.001
Zn 0.249 0.590 0.741
Zn 0.090 0.911 0.263
Zn 0.744 0.590 0.745
Zn 0.585 0.907 0.254
Zn 0.913 0.253 0.742
Zn 0.754 0.580 0.259
Zn 0.416 0.258 0.749
Zn 0.253 0.576 0.253
Zn 0.575 0.920 0.737
Zn 0.420 0.244 0.261
Zn 0.080 0.924 0.746
Zn 0.921 0.242 0.256
Ag 0.165 0.754 0.504
Ag 0.484 0.586 0.487
Ag 0.186 0.246 0.519
Ag 0.500 0.080 0.497
Ag 0.672 0.750 0.997
Ag 0.827 0.916 0.494
Au 0.498 0.080 0.000
Au 0.169 0.747 0.001
Au 0.833 0.422 0.000
F 0.561 0.378 0.643
F 0.745 0.028 0.152
F 0.020 0.849 0.101
F 0.214 0.540 0.584
F 0.543 0.686 0.727
F 0.795 0.818 0.272
F 0.450 0.291 0.417
F 0.316 0.640 0.902
F 0.583 0.478 0.852
F 0.762 0.115 0.360
F 0.048 0.672 0.247
F 0.950 0.490 0.749
F 0.237 0.049 0.640
F 0.422 0.694 0.150
F 0.695 0.539 0.098
F 0.873 0.184 0.585
F 0.209 0.353 0.732
F 0.460 0.481 0.270
F 0.144 0.960 0.419
F 0.973 0.309 0.902
F 0.252 0.138 0.848
F 0.429 0.785 0.360
F 0.720 0.345 0.252
F 0.619 0.160 0.757
F 0.904 0.718 0.640
F 0.083 0.364 0.152
F 0.376 0.206 0.101
F 0.523 0.875 0.581
F 0.872 0.018 0.737
F 0.122 0.142 0.265
F 0.793 0.645 0.417
F 0.621 0.953 0.899
F 0.914 0.797 0.848
F 0.108 0.453 0.359
F 0.382 0.006 0.245
F 0.281 0.825 0.754
K has 8 F at 2.64–2.72 Å; Tl has 8 or 10 F at 2.67–3.19 Å; Zn has 6 F at 1.97–2.07 Å; Ag has 5 to 8 F at 2.32–2.84 Å (uncounted ones from 2.84); Au has 2 F at 2.02 Å.
Volume 13.04 Å³/atom. Energy +1.6 meV/atom.
By those neighbours, no two K share an anion; no two Tl share an anion; the Zn polyhedra share corners and edges with one another and form sheets; the Ag polyhedra share corners, edges and faces with one another and form isolated groups and sheets; no two Au share an anion. All the bonds between cations and anions together form a three-dimensional network.

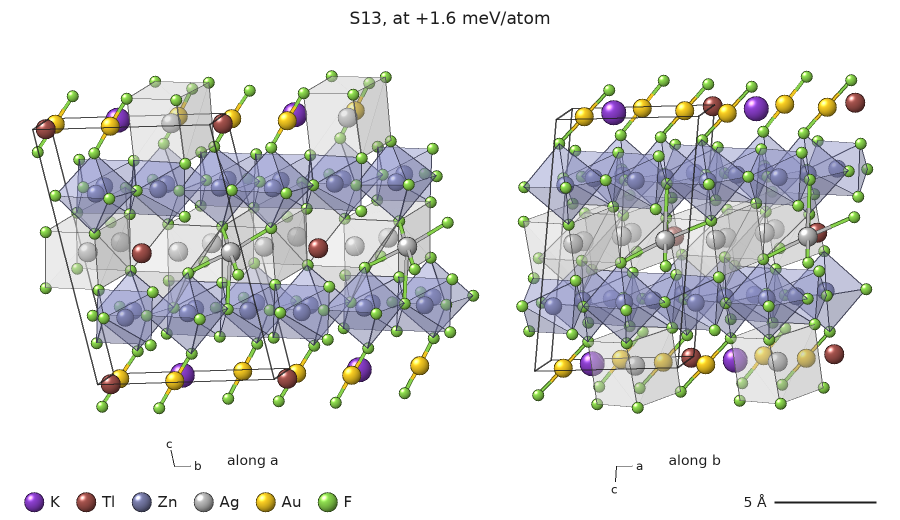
S13, at +1.6 meV/atom, seen along a (left) and along b (right), with its conventional cell outlined. Polyhedra are drawn round Zn and Ag where four to nine neighbours enclose it, and the bonds of K and Tl are left out.

S14, with 60 atoms in the cell that was calculated:
P1; a 7.404, b 9.109, c 12.657, α 86.5, β 84.9, γ 67.0
K 0.232 0.266 0.457
Tl 0.885 0.612 0.455
Tl 0.229 0.770 0.958
Zn 0.233 0.525 0.716
Zn 0.228 0.015 0.200
Zn 0.732 0.526 0.709
Zn 0.726 0.014 0.205
Zn 0.567 0.193 0.719
Zn 0.562 0.679 0.195
Zn 0.067 0.194 0.712
Zn 0.059 0.678 0.201
Zn 0.895 0.862 0.719
Zn 0.892 0.345 0.196
Zn 0.399 0.863 0.713
Zn 0.395 0.344 0.204
Ag 0.563 0.434 0.959
Ag 0.565 0.933 0.462
Ag 0.573 0.946 0.972
Ag 0.898 0.107 0.955
Ag 0.885 0.592 0.939
Ag 0.234 0.273 0.963
Au 0.393 0.608 0.456
Au 0.729 0.263 0.457
Au 0.065 0.938 0.459
F 0.875 0.354 0.818
F 0.526 0.161 0.308
F 0.246 0.012 0.360
F 0.221 0.511 0.873
F 0.933 0.628 0.724
F 0.526 0.913 0.183
F 0.892 0.343 0.040
F 0.234 0.517 0.557
F 0.932 0.371 0.610
F 0.586 0.189 0.098
F 0.260 0.781 0.204
F 0.532 0.426 0.701
F 0.597 0.963 0.730
F 0.862 0.836 0.306
F 0.550 0.701 0.355
F 0.569 0.199 0.876
F 0.270 0.291 0.725
F 0.860 0.577 0.193
F 0.236 0.032 0.041
F 0.561 0.178 0.556
F 0.269 0.039 0.607
F 0.908 0.856 0.099
F 0.593 0.447 0.213
F 0.866 0.094 0.704
F 0.551 0.681 0.815
F 0.200 0.501 0.305
F 0.899 0.345 0.358
F 0.877 0.864 0.875
F 0.590 0.713 0.609
F 0.191 0.248 0.192
F 0.585 0.672 0.039
F 0.884 0.866 0.559
F 0.196 0.759 0.708
F 0.252 0.515 0.097
F 0.930 0.111 0.213
F 0.206 0.022 0.817
K has 8 F at 2.65–2.74 Å; Tl has 8 or 10 F at 2.65–3.20 Å; Zn has 6 F at 1.97–2.09 Å; Ag has 4 to 8 F at 2.33–2.82 Å (uncounted ones from 2.84); Au has 2 F at 2.01–2.03 Å.
Volume 13.04 Å³/atom. Energy +1.6 meV/atom.
By those neighbours, no two K share an anion; no two Tl share an anion; the Zn polyhedra share corners and edges with one another and form sheets; the Ag polyhedra share corners, edges and faces with one another and form isolated groups and sheets; no two Au share an anion. All the bonds between cations and anions together form a three-dimensional network.

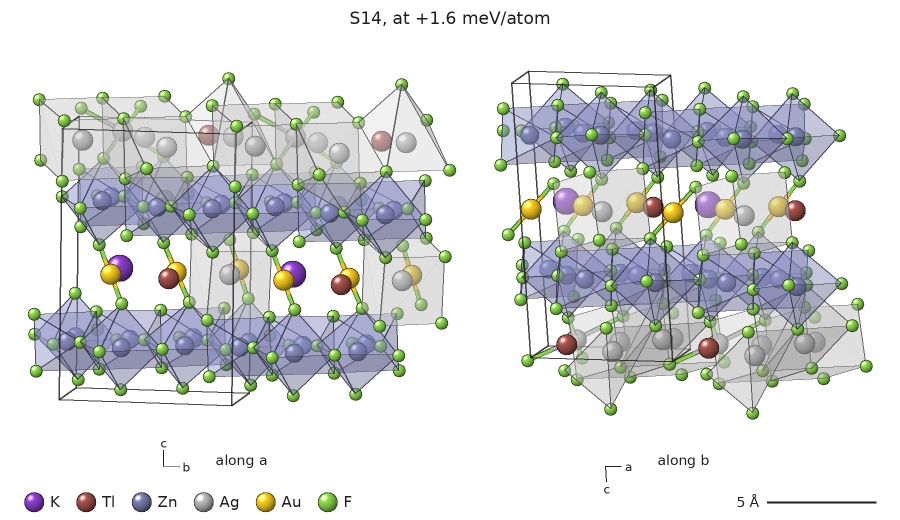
S14, at +1.6 meV/atom, seen along a (left) and along b (right), with its conventional cell outlined. Polyhedra are drawn round Zn and Ag where four to nine neighbours enclose it, and the bonds of K and Tl are left out.

S396, with 60 atoms in the cell that was calculated:
P1; a 7.399, b 9.125, c 13.433, α 93.9, β 99.7, γ 113.0
K 0.622 0.106 0.536
Tl 0.140 0.660 0.037
Tl 0.771 0.226 0.065
Zn 0.833 0.618 0.311
Zn 0.752 0.954 0.770
Zn 0.325 0.612 0.303
Zn 0.252 0.961 0.777
Zn 0.497 0.287 0.313
Zn 0.410 0.632 0.776
Zn 0.997 0.281 0.315
Zn 0.915 0.633 0.774
Zn 0.167 0.949 0.310
Zn 0.079 0.294 0.774
Zn 0.658 0.944 0.306
Zn 0.585 0.289 0.758
Ag 0.617 0.620 0.535
Ag 0.277 0.761 0.533
Ag 0.562 0.390 0.962
Ag 0.282 0.289 0.536
Ag 0.960 0.462 0.551
Ag 0.974 0.952 0.542
Au 0.251 0.289 0.051
Au 0.960 0.961 0.039
Au 0.621 0.671 0.054
F 0.109 0.418 0.208
F 0.361 0.109 0.666
F 0.709 0.895 0.622
F 0.787 0.602 0.157
F 0.130 0.716 0.309
F 0.448 0.860 0.759
F 0.098 0.340 0.931
F 0.900 0.651 0.462
F 0.206 0.475 0.411
F 0.478 0.148 0.864
F 0.710 0.724 0.789
F 0.532 0.518 0.306
F 0.791 0.093 0.211
F 0.041 0.775 0.674
F 0.351 0.580 0.625
F 0.431 0.242 0.159
F 0.794 0.383 0.308
F 0.113 0.524 0.769
F 0.794 0.008 0.923
F 0.558 0.338 0.463
F 0.871 0.134 0.412
F 0.126 0.815 0.874
F 0.386 0.400 0.789
F 0.199 0.181 0.314
F 0.449 0.759 0.206
F 0.708 0.446 0.667
F 0.028 0.260 0.622
F 0.124 0.914 0.156
F 0.470 0.056 0.318
F 0.775 0.181 0.752
F 0.447 0.700 0.933
F 0.232 0.974 0.462
F 0.532 0.802 0.409
F 0.799 0.470 0.865
F 0.057 0.068 0.784
F 0.869 0.851 0.311
K has 9 F at 2.55–2.93 Å; Tl has 3 or 7 F at 2.40–3.19 Å (uncounted ones from 3.00); Zn has 6 F at 1.96–2.16 Å; Ag has 3 to 6 F at 2.28–2.74 Å (uncounted ones from 2.79); Au has 2 F at 1.99–2.00 Å; Ag–Au contacts of 2.60–2.64 Å.
Volume 13.56 Å³/atom. Energy +12.1 meV/atom.
By those neighbours, no two K share an anion; no two Tl share an anion; the Zn polyhedra share corners and edges with one another and form sheets; the Ag polyhedra share corners, edges and faces with one another and form isolated groups and chains; no two Au share an anion. All the bonds between cations and anions together form a three-dimensional network.

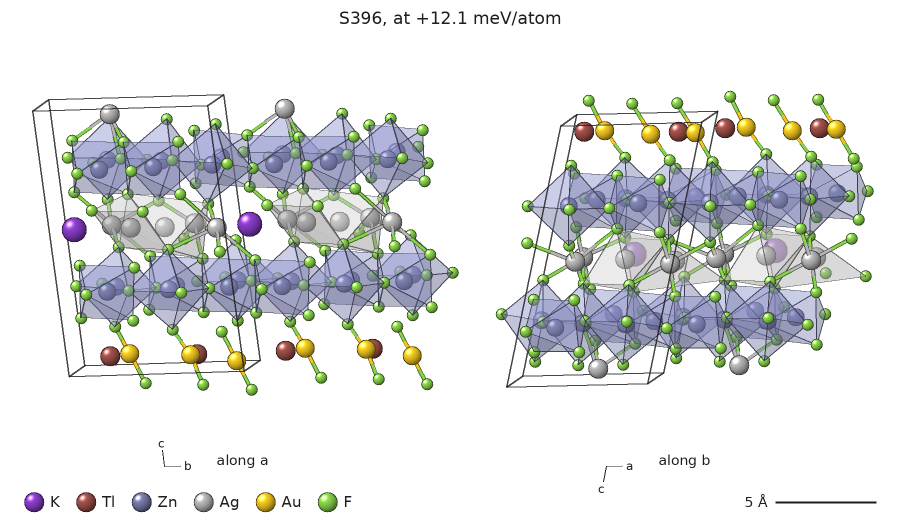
S396, at +12.1 meV/atom, seen along a (left) and along b (right), with its conventional cell outlined. Polyhedra are drawn round Zn and Ag where four to nine neighbours enclose it, and the bonds of K and Tl are left out.

S446, with 60 atoms in the cell that was calculated:
P1; a 8.858, b 9.045, c 11.030, α 108.5, β 105.9, γ 102.4
K 0.084 0.250 0.585
Tl 0.584 0.749 0.586
Tl 0.249 0.749 0.250
Zn 0.009 0.995 0.757
Zn 0.844 0.503 0.592
Zn 0.325 0.999 0.580
Zn 0.157 0.499 0.412
Zn 0.675 0.997 0.421
Zn 0.508 0.497 0.255
Zn 0.988 0.994 0.242
Zn 0.825 0.501 0.078
Zn 0.339 0.996 0.087
Zn 0.176 0.503 0.923
Zn 0.659 0.997 0.913
Zn 0.495 0.504 0.750
Ag 0.914 0.749 0.919
Ag 0.251 0.752 0.751
Ag 0.915 0.745 0.417
Ag 0.748 0.248 0.250
Ag 0.584 0.748 0.085
Ag 0.417 0.249 0.919
Au 0.751 0.250 0.751
Au 0.417 0.249 0.418
Au 0.082 0.247 0.083
F 0.183 0.983 0.912
F 0.830 0.952 0.831
F 0.957 0.749 0.653
F 0.032 0.515 0.753
F 0.695 0.546 0.697
F 0.755 0.252 0.563
F 0.480 0.991 0.750
F 0.194 0.063 0.695
F 0.211 0.749 0.509
F 0.314 0.508 0.589
F 0.972 0.435 0.472
F 0.080 0.245 0.273
F 0.853 0.991 0.582
F 0.491 0.971 0.492
F 0.621 0.748 0.325
F 0.686 0.506 0.421
F 0.343 0.527 0.345
F 0.414 0.245 0.227
F 0.143 0.992 0.416
F 0.848 0.062 0.350
F 0.876 0.748 0.184
F 0.983 0.505 0.250
F 0.643 0.428 0.145
F 0.752 0.249 0.940
F 0.515 0.989 0.247
F 0.138 0.950 0.139
F 0.296 0.749 0.992
F 0.355 0.506 0.087
F 0.004 0.546 0.003
F 0.082 0.249 0.893
F 0.805 0.979 0.078
F 0.524 0.070 0.025
F 0.539 0.750 0.843
F 0.655 0.518 0.926
F 0.320 0.434 0.820
F 0.417 0.253 0.609
K has 10 F at 2.58–2.88 Å; Tl has 12 F at 2.70–3.18 Å; Zn has 6 F at 1.97–2.16 Å; Ag has 8 or 10 F at 2.45–2.91 Å; Au has 2 F at 2.09–2.10 Å.
Volume 12.68 Å³/atom. Energy +12.8 meV/atom.
By those neighbours, no two K share an anion; the Tl polyhedra share faces with one another and form isolated groups; the Zn polyhedra share corners with one another and form a three-dimensional network; the Ag polyhedra share corners and edges with one another and form a three-dimensional network; no two Au share an anion. All the bonds between cations and anions together form a three-dimensional network.

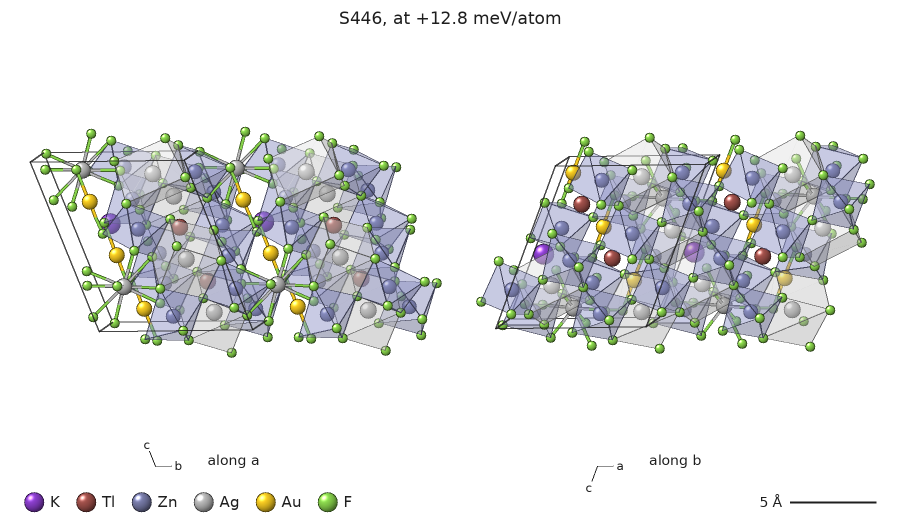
S446, at +12.8 meV/atom, seen along a (left) and along b (right), with its conventional cell outlined. Polyhedra are drawn round Zn and Ag where four to nine neighbours enclose it, and the bonds of K and Tl are left out.

The lowest state's formation energy from the elements is -2.027 eV per atom. It lies at +90.6 meV/atom against the lowest mixture of the competing phases that were tried. At 0 K in this potential, KTl2Zn12Ag6Au3F36 is unstable against decomposition into ZnF2, KZnF3, TlAg2F5, ZnAgF3 and AgAu3. In this potential, at 100, 200, 300 and 450 K KTl2Zn12Ag6Au3F36 is unstable, and would split into Au, KZnF3, TlAg2F5, TlF2, ZnAgF3 and ZnF2; at 600, 750 and 900 K it is unstable, and would split into Au, KTlF4, TlF2, ZnAgF3 and ZnF2.
